# Isotope shifts of the vibrations: Mg5V4SeS12, polymorph S721

The nominal charges in Mg5V4SeS12 are Mg +2, V +4, Se -2 and S -2.

The modes are from r²SCAN+rVV10 with a Hubbard U of 4.3 eV on V, in our DFT code. The log of the vibrations tells of the spins and the U.

Changing an isotope changes the masses and leaves the force constants alone, so the shifts show which atoms each line belongs to. The dynamical matrix was built again from the force constants that were calculated for the vibrations at Γ, with each of the elements below in turn given another mass, and modes were paired by the overlap of their eigenvectors. A star marks a pair whose squared overlap is under 0.7, where the new mass mixes neighbouring modes and the shift means little. The masses are physical constants.

| Element | Usual mass (amu) | Substituted mass (amu) |
| --- | --- | --- |
| Mg | 24.305 | 25.983 |
| S | 32.060 | 33.968 |
| Se | 78.971 | 81.917 |

| cm⁻¹ | Symmetry | Mg's share (%), and shift with ²⁶Mg (cm⁻¹) | S's share (%), and shift with ³⁴S (cm⁻¹) | Se's share (%), and shift with ⁸²Se (cm⁻¹) |
| --- | --- | --- | --- | --- |
| 75.2 | A | 19, -0.49 | 35, -0.78 | 38, -0.53 |
| 85.9 | A | 21, -0.65 | 35, -0.89 | 24, -0.40 |
| 96.9 | A | 12, -0.43 | 32, -0.97 | 47, -0.88 |
| 99.2 | A | 24, -0.87 | 37, -1.03 | 21, -0.32 |
| 106.3 | A | 38, -1.31 | 37, -1.16 | 10, -0.18 |
| 115.1 | A | 31, -1.19 | 44, -1.48 | 3, -0.06 |
| 116.2 | A | 18, -0.74 | 46, -1.56 | 18, -0.40 |
| 124.1 | A | 23, -1.00 | 36, -1.32 | 4, -0.10 |
| 127.1 | A | 23, -1.01 | 47, -1.77 | 0, -0.01 |
| 129.5 | A | 28, -1.22 | 43, -1.63 | 3, -0.06 |
| 139.6 | A | 9, -0.47 | 51, -2.09 | 1, -0.02 |
| 142.7 | A | 14, -0.71 | 49, -2.05 | 5, -0.12 |
| 146.0 | A | 20, -1.09 | 42, -1.82 | 1, -0.04 |
| 154.0 | A | 61, -3.12 | 27, -1.23 | 0, -0.01 |
| 162.4 | A | 39, -2.22 | 30, -1.51 | 3, -0.10 |
| 166.9 | A | 47, -2.43 | 24, -1.20 | 2, -0.07 |
| 171.9 | A | 45, -2.62 | 33, -1.63 | 11, -0.35 |
| 173.7 | A | 21, -1.28 | 60, -3.02 | 4, -0.11 |
| 178.0 | A | 25, -1.55 | 53, -2.86 | 5, -0.15 |
| 182.7 | A | 24, -1.54 | 45, -2.38 | 5, -0.16 |
| 187.0 | A | 54, -4.52* | 32, -2.28* | 0, -0.01 |
| 188.0 | A | 47, -1.95* | 39, -1.69* | 4, -0.12 |
| 191.9 | A | 50, -3.10 | 36, -1.98 | 4, -0.14 |
| 199.2 | A | 33, -2.30 | 52, -3.05 | 1, -0.04 |
| 206.8 | A | 45, -3.04 | 50, -3.00 | 1, -0.02 |
| 207.8 | A | 16, -0.94 | 80, -4.73 | 0, 0.00 |
| 214.5 | A | 37, -2.28 | 53, -3.03 | 1, -0.06 |
| 219.1 | A | 7, -0.49 | 88, -5.42 | 0, 0.00 |
| 226.0 | A | 5, -0.37 | 89, -5.69 | 0, 0.00 |
| 230.1 | A | 17, -1.40 | 77, -5.13 | 1, -0.02 |
| 236.5 | A | 17, -1.78 | 80, -5.57 | 0, -0.01 |
| 239.3 | A | 4, -0.04 | 88, -6.13 | 0, 0.00 |
| 241.0 | A | 44, -3.75 | 46, -3.23 | 0, -0.01 |
| 246.4 | A | 21, -1.93 | 72, -5.27 | 1, -0.05 |
| 252.2 | A | 25, -2.05 | 57, -3.75 | 1, -0.05 |
| 257.3 | A | 37, -3.68 | 45, -2.70* | 1, -0.04 |
| 257.7 | A | 21, -1.05 | 53, -4.48* | 0, -0.01 |
| 261.7 | A | 2, 0.26* | 54, -4.06 | 0, -0.01 |
| 263.3 | A | 22, -2.24* | 58, -4.17 | 2, -0.11 |
| 273.8 | A | 23, -2.16 | 66, -5.38 | 2, -0.12 |
| 278.6 | A | 8, -0.57 | 82, -6.45 | 2, -0.09 |
| 281.8 | A | 2, -0.15 | 63, -5.01 | 1, -0.06 |
| 287.5 | A | 11, -1.16 | 78, -6.45 | 1, -0.03 |
| 290.5 | A | 21, -2.22 | 68, -5.77 | 0, -0.01 |
| 292.0 | A | 13, -1.12 | 70, -5.65 | 1, -0.04 |
| 294.6 | A | 19, -1.63 | 65, -5.56 | 1, -0.04 |
| 299.1 | A | 4, -0.37 | 76, -6.45 | 0, 0.00 |
| 300.0 | A | 15, -1.56 | 59, -4.74 | 0, -0.02 |
| 306.2 | A | 36, -3.51 | 59, -5.22 | 0, -0.02 |
| 309.8 | A | 14, -1.33 | 67, -5.94 | 3, -0.23 |
| 311.4 | A | 15, -1.63 | 70, -6.12 | 7, -0.37 |
| 315.9 | A | 26, -2.76 | 69, -6.15 | 1, -0.04 |
| 320.5 | A | 13, -1.13 | 63, -5.62 | 13, -0.69 |
| 325.2 | A | 13, -1.40 | 59, -5.54 | 1, -0.06 |
| 328.7 | A | 9, -0.66 | 62, -5.76 | 2, -0.13 |
| 331.8 | A | 23, -2.41 | 51, -4.65 | 1, -0.03 |
| 339.8 | A | 17, -1.96 | 36, -3.41 | 0, 0.00 |
| 343.8 | A | 27, -2.80 | 52, -5.34 | 2, -0.14 |
| 352.8 | A | 9, -0.98 | 62, -5.84 | 1, -0.06 |
| 356.9 | A | 15, -1.69 | 73, -7.15 | 4, -0.25 |
| 360.8 | A | 17, -1.89 | 54, -5.32 | 1, -0.06 |
| 380.2 | A | 7, -0.82 | 50, -5.30 | 1, -0.09 |
| 397.1 | A | 50, -6.20 | 44, -4.87 | 1, -0.04 |

For a small change of mass, or a mode that the element dominates, and unless the mode mixes with a near one of its own symmetry, a shift is close to ω[√(1 − s(1 − m/m′)) − 1], where m and m′ are the two masses and s is the element's share of the kinetic energy. That is exact for a diatomic molecule, and for any mode to first order in the change of mass. For the mode at 357 cm⁻¹ (A) with ³⁴S that is 356.9 × [√(1 − 0.732 × 0.0562) − 1] = -7.41 cm⁻¹, against -7.15 from the whole matrix. The shifts are harmonic, and leave out the change of volume and the disorder of a mixture of isotopes.

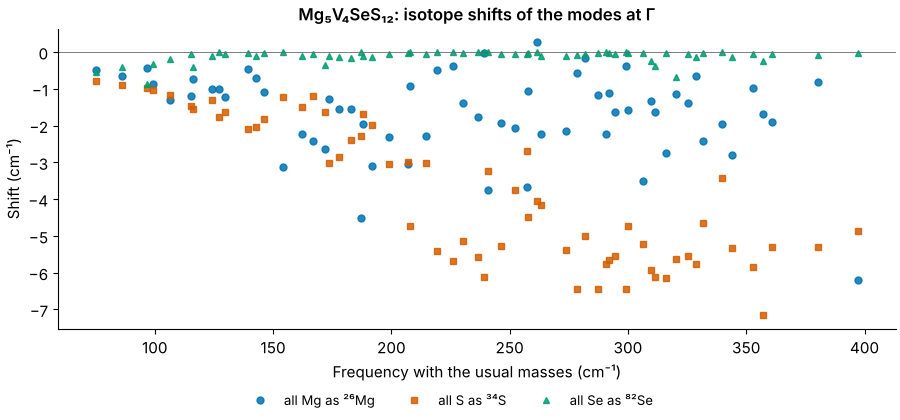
How far each real mode at Γ of polymorph S721 of Mg5V4SeS12 moves when all atoms of one element are given another isotope's mass.
